# The statistical mechanics of Lu3B8Sb5O24

The nominal charges in Lu3B8Sb5O24 are Lu +3, B +3, Sb +3 and O -2. This works out the orderings within each of its polymorphs, which polymorph is lowest at each temperature, and whether it would split into other compounds. These energies come from a learned interatomic potential, not from DFT, and are for static structures at zero pressure. Heights are in meV per atom above the lowest state that the search found. A structure is given by its space group, its conventional cell in Å and degrees, and one atom of each site, with its Wyckoff position and fractional coordinates. Wave vectors and meshes refer to the primitive cell that was calculated, which isn't always the one printed. An atom's neighbours are those within 1.2 times the distance of its nearest, with each distance scaled by the two atoms' covalent radii, and any within the sum of those radii.

## Exchanges

The energy in eV to exchange two atoms and relax, from the cheapest to the dearest exchange tried:
In S1, in a cell of 40 atoms: B with Sb, 1.63 to 4.02; Sb with Lu, 0.57 to 2.05.
In S4, in a cell of 40 atoms: B with Sb, 1.98 to 6.19; Sb with Lu, 0.00 to 1.51.
In S8, in a cell of 40 atoms: B with Sb, 2.45 to 9.92; Sb with Lu, 0.28 to 1.69.

## Framework F1

Framework F1 was taken from state S1. In its cell of 40 atoms, Sb and Lu share sites, which gives 56 arrangements. With the shared sites taken as alike it has space group P1, and 1 symmetry operations map the cell on itself. Symmetry leaves 56 distinct ones, and all were relaxed.

At 300 K, kT = 0.02585 eV. For F1, the 10 largest terms g exp(−ΔE/kT), with ΔE in eV for the cell of 40 atoms above its lowest ordering, and g the number of arrangements that an ordering stands for:
1 × exp(−0.0000/0.02585) = 1
1 × exp(−0.4787/0.02585) = 9.075e-09
1 × exp(−0.5677/0.02585) = 2.907e-10
1 × exp(−0.9245/0.02585) = 2.947e-16
1 × exp(−1.2478/0.02585) = 1.093e-21
1 × exp(−1.3062/0.02585) = 1.138e-22
1 × exp(−1.3067/0.02585) = 1.117e-22
1 × exp(−1.3544/0.02585) = 1.769e-23
1 × exp(−1.4538/0.02585) = 3.778e-25
1 × exp(−1.4585/0.02585) = 3.152e-25
The other 46 orderings add 0.
Z = 1, so F = −kT ln Z = 0.0000 eV for the cell, or 0.00 meV/atom. The mean ΔE is 0.0000 eV, so S = ln Z + ⟨ΔE⟩/kT = 0.000 + 0.000 = 0.000 k for the cell, against ln 56 = 4.025 k for a random arrangement.

At 900 K, kT = 0.07756 eV. For F1, the 10 largest terms g exp(−ΔE/kT), with ΔE in eV for the cell of 40 atoms above its lowest ordering, and g the number of arrangements that an ordering stands for:
1 × exp(−0.0000/0.07756) = 1
1 × exp(−0.4787/0.07756) = 0.002086
1 × exp(−0.5677/0.07756) = 0.0006624
1 × exp(−0.9245/0.07756) = 6.655e-06
1 × exp(−1.2478/0.07756) = 1.03e-07
1 × exp(−1.3062/0.07756) = 4.846e-08
1 × exp(−1.3067/0.07756) = 4.816e-08
1 × exp(−1.3544/0.07756) = 2.606e-08
1 × exp(−1.4538/0.07756) = 7.229e-09
1 × exp(−1.4585/0.07756) = 6.806e-09
The other 46 orderings add 1.158e-08.
Z = 1.003, so F = −kT ln Z = -0.0002 eV for the cell, or -0.01 meV/atom. The mean ΔE is 0.0014 eV, so S = ln Z + ⟨ΔE⟩/kT = 0.003 + 0.018 = 0.021 k for the cell, against ln 56 = 4.025 k for a random arrangement.

For F1 against temperature: the mean energy and the free energy of the arrangements (meV/atom above the lowest state, without vibrations), their entropy and heat capacity (k per atom), the lowest ordering's share, and the Warren–Cowley parameters of nearest shared sites (Sb-Lu), which are negative where unlike neighbours are commoner than by chance. Where the atoms' sizes differ much, that shell can miss the longer bonds, and since the parameters are normalised by the overall composition they can then pass their usual bounds. An ordering's symmetry copies count as arrangements here. A random arrangement's entropy is 0.101 k per atom.
100 K: E 0.0, F 0.0, S 0.000, C 0.000, lowest 100%, α -0.07
200 K: E 0.0, F 0.0, S 0.000, C 0.000, lowest 100%, α -0.07
300 K: E 0.0, F 0.0, S 0.000, C 0.000, lowest 100%, α -0.07
450 K: E 0.0, F 0.0, S 0.000, C 0.000, lowest 100%, α -0.07
600 K: E 0.0, F 0.0, S 0.000, C 0.000, lowest 100%, α -0.07
750 K: E 0.0, F 0.0, S 0.000, C 0.001, lowest 100%, α -0.07
900 K: E 0.0, F 0.0, S 0.001, C 0.003, lowest 100%, α -0.07
1050 K: E +0.1, F 0.0, S 0.001, C 0.005, lowest 99%, α -0.07
1200 K: E +0.2, F 0.0, S 0.002, C 0.008, lowest 99%, α -0.07
1500 K: E +0.5, F -0.1, S 0.005, C 0.015, lowest 96%, α -0.07
1800 K: E +0.9, F -0.3, S 0.008, C 0.021, lowest 93%, α -0.08

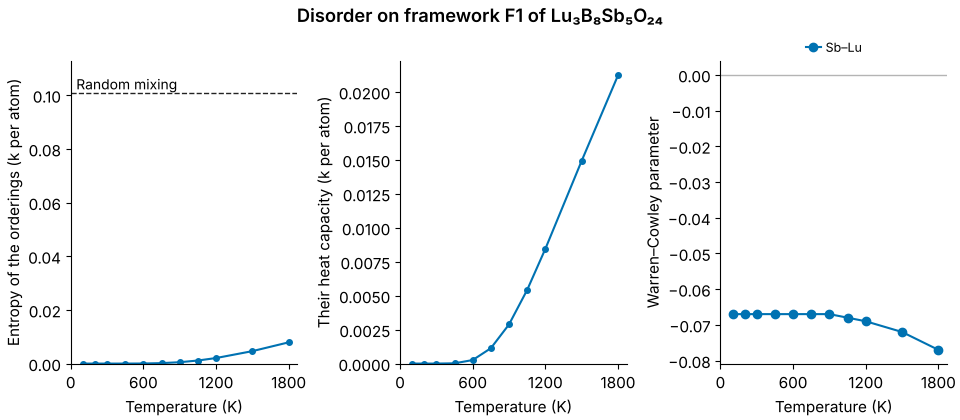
The orderings of framework F1 in equilibrium, without vibrations. Their entropy is 0.000 k per atom at 300 K and 0.001 at 900 K, against 0.101 for random mixing. A negative Warren–Cowley parameter means that unlike neighbours are commoner than by chance.

The lowest ordering of F1:
P1; a 6.288, b 6.379, c 11.077, α 84.4, β 89.7, γ 82.2
Lu 0.247 0.805 0.141
Lu 0.028 0.140 0.886
Lu 0.766 0.282 0.153
B 0.522 0.134 0.946
B 0.703 0.812 0.086
B 0.377 0.803 0.596
B 0.223 0.784 0.390
B 0.021 0.647 0.958
B 0.231 0.307 0.073
B 0.061 0.127 0.627
B 0.912 0.130 0.409
Sb 0.492 0.700 0.866
Sb 0.606 0.123 0.652
Sb 0.704 0.808 0.351
Sb 0.024 0.598 0.680
Sb 0.290 0.309 0.346
O 0.202 0.788 0.932
O 0.615 0.622 0.131
O 0.263 0.015 0.594
O 0.690 0.118 0.373
O 0.500 0.022 0.824
O 0.800 0.908 0.184
O 0.322 0.671 0.712
O 0.326 0.684 0.500
O 0.181 0.623 0.310
O 0.011 0.905 0.412
O 0.509 0.955 0.037
O 0.848 0.806 0.982
O 0.711 0.230 0.954
O 0.094 0.137 0.086
O 0.118 0.289 0.702
O 0.362 0.920 0.315
O 0.981 0.530 0.857
O 0.387 0.299 0.173
O 0.919 0.005 0.715
O 0.993 0.267 0.310
O 0.925 0.217 0.525
O 0.604 0.832 0.607
O 0.084 0.512 0.070
O 0.332 0.289 0.952
Lu has 7 O at 2.15–2.62 Å (uncounted ones from 2.68); B has 4 O at 1.42–1.60 Å; Sb has 3 or 4 O at 1.96–2.23 Å.
Volume 10.95 Å³/atom. Energy 0.0 meV/atom.

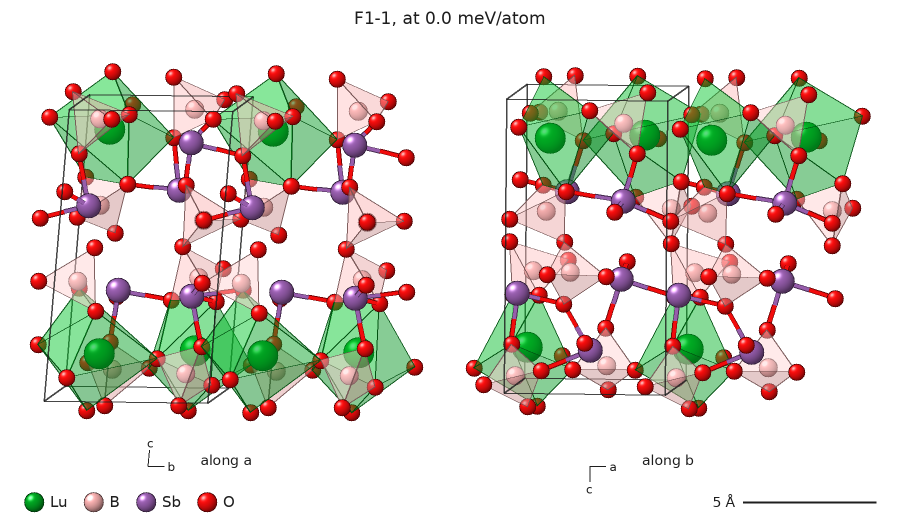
F1-1, at 0.0 meV/atom, seen along a (left) and along b (right), with its conventional cell outlined. Polyhedra are drawn round Lu and B.

The special quasirandom structure of F1, relaxed:
P1; a 6.300, b 6.583, c 11.255, α 85.0, β 86.1, γ 80.6
Lu 0.616 0.093 0.607
Lu 0.698 0.809 0.348
Lu 0.016 0.638 0.676
B 0.548 0.128 0.934
B 0.724 0.832 0.092
B 0.375 0.795 0.590
B 0.171 0.778 0.401
B 0.044 0.623 0.969
B 0.258 0.307 0.077
B 0.056 0.121 0.616
B 0.879 0.134 0.413
Sb 0.502 0.722 0.853
Sb 0.290 0.817 0.147
Sb 0.059 0.193 0.863
Sb 0.820 0.263 0.141
Sb 0.248 0.328 0.346
O 0.233 0.745 0.946
O 0.625 0.684 0.174
O 0.283 0.024 0.585
O 0.652 0.132 0.408
O 0.512 0.034 0.818
O 0.808 0.958 0.177
O 0.332 0.700 0.711
O 0.255 0.683 0.517
O 0.087 0.618 0.339
O 0.972 0.915 0.424
O 0.529 0.956 0.033
O 0.859 0.769 0.992
O 0.752 0.205 0.930
O 0.133 0.129 0.094
O 0.061 0.298 0.687
O 0.338 0.873 0.331
O 0.018 0.513 0.862
O 0.378 0.311 0.184
O 0.931 0.971 0.681
O 0.967 0.249 0.308
O 0.919 0.229 0.520
O 0.609 0.780 0.563
O 0.083 0.480 0.072
O 0.381 0.297 0.963
Lu has 5 to 7 O at 2.16–2.57 Å; B has 4 O at 1.41–1.54 Å; Sb has 3 to 5 O at 1.92–2.41 Å (uncounted ones from 2.51).
Volume 11.45 Å³/atom. Energy +114.1 meV/atom.

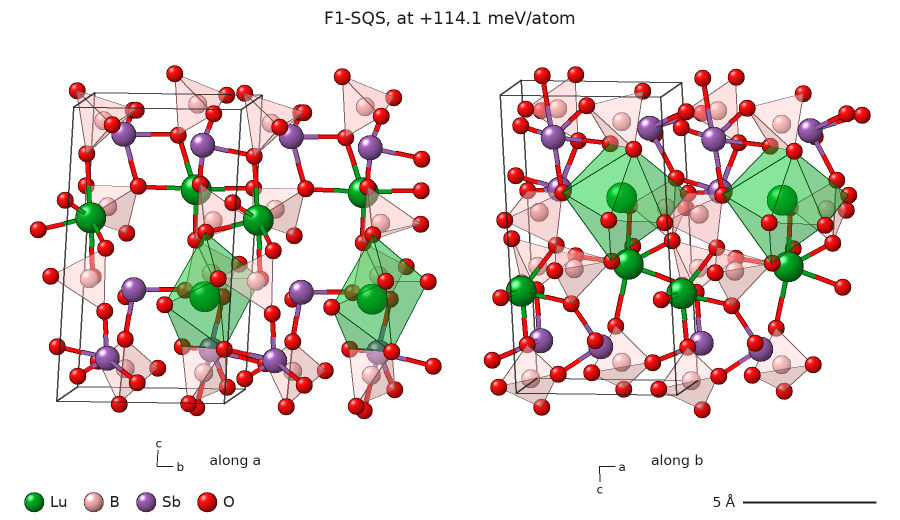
F1-SQS, at +114.1 meV/atom, seen along a (left) and along b (right), with its conventional cell outlined. Polyhedra are drawn round Lu and B where four to nine neighbours enclose it.

## Framework F2

Framework F2 was taken from state S4. In its cell of 40 atoms, Sb and Lu share sites, which gives 56 arrangements. With the shared sites taken as alike it has space group P21, and 4 symmetry operations map the cell on itself. Symmetry leaves 14 distinct ones, and all were relaxed.

The lowest ordering of F2:
P1; a 6.414, b 6.518, c 10.174, α 89.3, β 88.4, γ 80.5
Lu 0.222 0.998 0.139
Lu 0.004 0.294 0.863
Lu 0.715 0.492 0.145
B 0.495 0.296 0.937
B 0.678 0.988 0.075
B 0.520 0.739 0.570
B 0.267 0.982 0.422
B 0.998 0.815 0.934
B 0.191 0.497 0.066
B 0.025 0.236 0.576
B 0.771 0.482 0.424
Sb 0.488 0.828 0.841
Sb 0.569 0.204 0.630
Sb 0.807 0.937 0.357
Sb 0.054 0.692 0.640
Sb 0.306 0.438 0.358
O 0.169 0.954 0.904
O 0.573 0.814 0.117
O 0.607 0.895 0.650
O 0.619 0.395 0.345
O 0.475 0.164 0.815
O 0.817 0.049 0.177
O 0.365 0.678 0.675
O 0.343 0.132 0.325
O 0.436 0.810 0.447
O 0.192 0.065 0.548
O 0.495 0.152 0.048
O 0.806 0.961 0.952
O 0.681 0.395 0.934
O 0.054 0.335 0.090
O 0.115 0.386 0.658
O 0.118 0.895 0.338
O 0.976 0.670 0.828
O 0.342 0.506 0.171
O 0.869 0.168 0.677
O 0.852 0.628 0.327
O 0.938 0.312 0.453
O 0.690 0.569 0.550
O 0.056 0.704 0.057
O 0.300 0.445 0.940
Lu has 6 to 8 O at 2.17–2.58 Å; B has 4 O at 1.42–1.56 Å; Sb has 3 or 4 O at 1.96–2.19 Å.
Volume 10.48 Å³/atom. Energy +4.5 meV/atom.

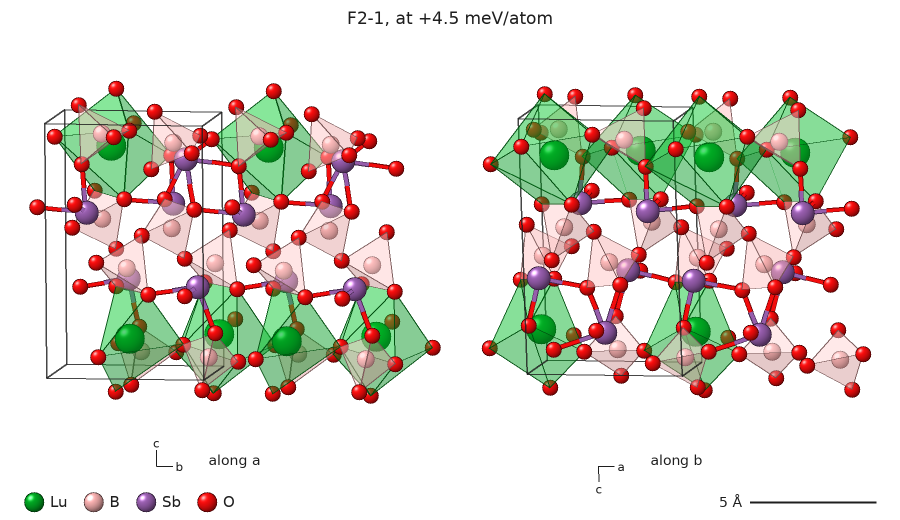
F2-1, at +4.5 meV/atom, seen along a (left) and along b (right), with its conventional cell outlined. Polyhedra are drawn round Lu and B.

The special quasirandom structure of F2, relaxed:
P1; a 6.413, b 6.521, c 10.173, α 89.3, β 88.4, γ 80.5
Lu 0.505 0.794 0.863
Lu 0.216 0.992 0.145
Lu 0.723 0.498 0.140
B 0.499 0.315 0.934
B 0.691 0.997 0.066
B 0.525 0.736 0.576
B 0.272 0.982 0.424
B 0.996 0.796 0.937
B 0.178 0.488 0.075
B 0.020 0.240 0.570
B 0.768 0.482 0.422
Sb 0.555 0.192 0.640
Sb 0.807 0.938 0.358
Sb 0.988 0.328 0.842
Sb 0.069 0.704 0.630
Sb 0.307 0.437 0.357
O 0.182 0.895 0.934
O 0.555 0.835 0.090
O 0.616 0.886 0.658
O 0.619 0.395 0.338
O 0.476 0.170 0.828
O 0.842 0.006 0.171
O 0.370 0.668 0.677
O 0.353 0.129 0.327
O 0.438 0.812 0.453
O 0.190 0.069 0.550
O 0.557 0.204 0.057
O 0.800 0.945 0.940
O 0.670 0.454 0.904
O 0.073 0.315 0.117
O 0.107 0.395 0.650
O 0.119 0.896 0.345
O 0.975 0.664 0.815
O 0.318 0.548 0.177
O 0.865 0.178 0.676
O 0.844 0.632 0.325
O 0.937 0.310 0.447
O 0.693 0.566 0.548
O 0.995 0.652 0.048
O 0.306 0.461 0.952
Lu has 6 to 8 O at 2.17–2.58 Å; B has 4 O at 1.42–1.56 Å; Sb has 3 or 4 O at 1.96–2.19 Å.
Volume 10.48 Å³/atom. Energy +4.5 meV/atom.

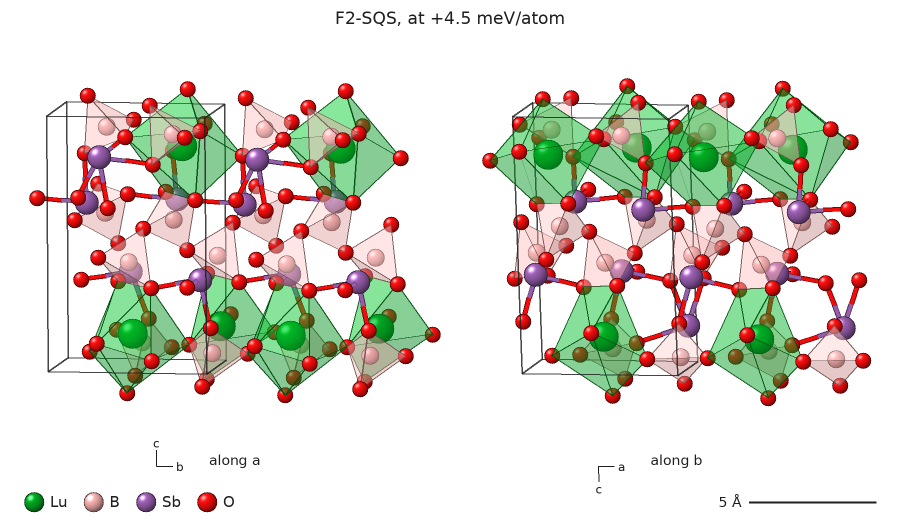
F2-SQS, at +4.5 meV/atom, seen along a (left) and along b (right), with its conventional cell outlined. Polyhedra are drawn round Lu and B.

## Framework F3

Framework F3 was taken from state S8. In its cell of 40 atoms, Sb and Lu share sites, which gives 56 arrangements. With the shared sites taken as alike it has space group P1, and 1 symmetry operations map the cell on itself. Symmetry leaves 56 distinct ones, and all were relaxed. In 1 the atoms left the framework as they relaxed.

At 300 K, kT = 0.02585 eV. For F3, the 10 largest terms g exp(−ΔE/kT), with ΔE in eV for the cell of 40 atoms above its lowest ordering, and g the number of arrangements that an ordering stands for:
1 × exp(−0.0000/0.02585) = 1
1 × exp(−0.2302/0.02585) = 0.000136
1 × exp(−0.2338/0.02585) = 0.0001183
1 × exp(−0.2783/0.02585) = 2.114e-05
1 × exp(−0.6594/0.02585) = 8.38e-12
1 × exp(−0.7597/0.02585) = 1.727e-13
1 × exp(−0.8165/0.02585) = 1.919e-14
1 × exp(−0.8244/0.02585) = 1.415e-14
1 × exp(−0.8253/0.02585) = 1.365e-14
1 × exp(−0.8356/0.02585) = 9.188e-15
The other 46 orderings add 4.441e-16.
Z = 1, so F = −kT ln Z = 0.0000 eV for the cell, or 0.00 meV/atom. The mean ΔE is 0.0001 eV, so S = ln Z + ⟨ΔE⟩/kT = 0.000 + 0.003 = 0.003 k for the cell, against ln 56 = 4.025 k for a random arrangement.

At 900 K, kT = 0.07756 eV. For F3, the 10 largest terms g exp(−ΔE/kT), with ΔE in eV for the cell of 40 atoms above its lowest ordering, and g the number of arrangements that an ordering stands for:
1 × exp(−0.0000/0.07756) = 1
1 × exp(−0.2302/0.07756) = 0.05142
1 × exp(−0.2338/0.07756) = 0.04909
1 × exp(−0.2783/0.07756) = 0.02765
1 × exp(−0.6594/0.07756) = 0.0002031
1 × exp(−0.7597/0.07756) = 5.569e-05
1 × exp(−0.8165/0.07756) = 2.677e-05
1 × exp(−0.8244/0.07756) = 2.419e-05
1 × exp(−0.8253/0.07756) = 2.39e-05
1 × exp(−0.8356/0.07756) = 2.094e-05
The other 46 orderings add 1.232e-05.
Z = 1.129, so F = −kT ln Z = -0.0094 eV for the cell, or -0.23 meV/atom. The mean ΔE is 0.0277 eV, so S = ln Z + ⟨ΔE⟩/kT = 0.121 + 0.357 = 0.478 k for the cell, against ln 56 = 4.025 k for a random arrangement.

For F3 against temperature: the mean energy and the free energy of the arrangements (meV/atom above the lowest state, without vibrations), their entropy and heat capacity (k per atom), the lowest ordering's share, and the Warren–Cowley parameters of nearest shared sites (Sb-Lu), which are negative where unlike neighbours are commoner than by chance. Where the atoms' sizes differ much, that shell can miss the longer bonds, and since the parameters are normalised by the overall composition they can then pass their usual bounds. An ordering's symmetry copies count as arrangements here. A random arrangement's entropy is 0.101 k per atom.
100 K: E +7.3, F +7.3, S 0.000, C 0.000, lowest 100%, α -0.12
200 K: E +7.3, F +7.3, S 0.000, C 0.000, lowest 100%, α -0.12
300 K: E +7.3, F +7.3, S 0.000, C 0.001, lowest 100%, α -0.12
450 K: E +7.3, F +7.3, S 0.001, C 0.005, lowest 99%, α -0.12
600 K: E +7.5, F +7.3, S 0.004, C 0.014, lowest 97%, α -0.12
750 K: E +7.7, F +7.2, S 0.008, C 0.021, lowest 94%, α -0.12
900 K: E +8.0, F +7.1, S 0.012, C 0.025, lowest 89%, α -0.12
1050 K: E +8.3, F +6.9, S 0.016, C 0.027, lowest 83%, α -0.12
1200 K: E +8.7, F +6.6, S 0.020, C 0.027, lowest 78%, α -0.12
1500 K: E +9.4, F +6.1, S 0.026, C 0.028, lowest 68%, α -0.11
1800 K: E +10.2, F +5.3, S 0.031, C 0.030, lowest 60%, α -0.11

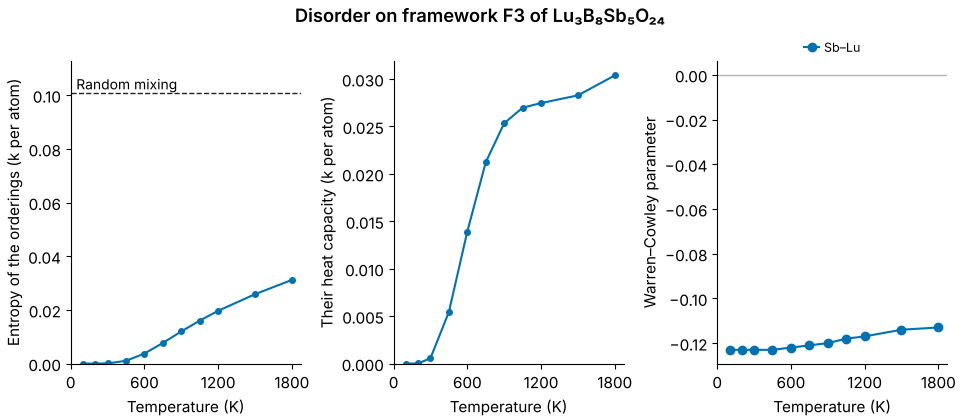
The orderings of framework F3 in equilibrium, without vibrations. Their entropy is 0.000 k per atom at 300 K and 0.012 at 900 K, against 0.101 for random mixing. A negative Warren–Cowley parameter means that unlike neighbours are commoner than by chance.

The lowest ordering of F3:
P1; a 6.339, b 6.392, c 11.110, α 94.4, β 98.5, γ 100.4
Lu 0.166 0.978 0.873
Lu 0.051 0.712 0.135
Lu 0.689 0.530 0.856
B 0.520 0.745 0.064
B 0.653 0.035 0.934
B 0.595 0.225 0.408
B 0.060 0.857 0.603
B 0.018 0.199 0.069
B 0.190 0.499 0.943
B 0.147 0.867 0.392
B 0.736 0.531 0.595
Sb 0.515 0.203 0.158
Sb 0.590 0.758 0.343
Sb 0.659 0.981 0.682
Sb 0.080 0.273 0.348
Sb 0.171 0.464 0.668
O 0.142 0.026 0.081
O 0.550 0.185 0.867
O 0.644 0.020 0.450
O 0.603 0.650 0.664
O 0.535 0.890 0.184
O 0.775 0.919 0.856
O 0.384 0.183 0.320
O 0.208 0.780 0.699
O 0.593 0.380 0.503
O 0.184 0.945 0.510
O 0.473 0.882 0.967
O 0.786 0.127 0.051
O 0.710 0.654 0.058
O 0.038 0.647 0.926
O 0.250 0.722 0.337
O 0.982 0.022 0.675
O 0.069 0.357 0.180
O 0.312 0.482 0.840
O 0.988 0.934 0.308
O 0.859 0.427 0.695
O 0.892 0.678 0.540
O 0.747 0.287 0.316
O 0.075 0.286 0.955
O 0.329 0.584 0.061
Lu has 7 or 8 O at 2.14–2.56 Å; B has 3 or 4 O at 1.34–1.55 Å; Sb has 3 to 5 O at 1.92–2.43 Å.
Volume 10.88 Å³/atom. Energy +7.3 meV/atom.

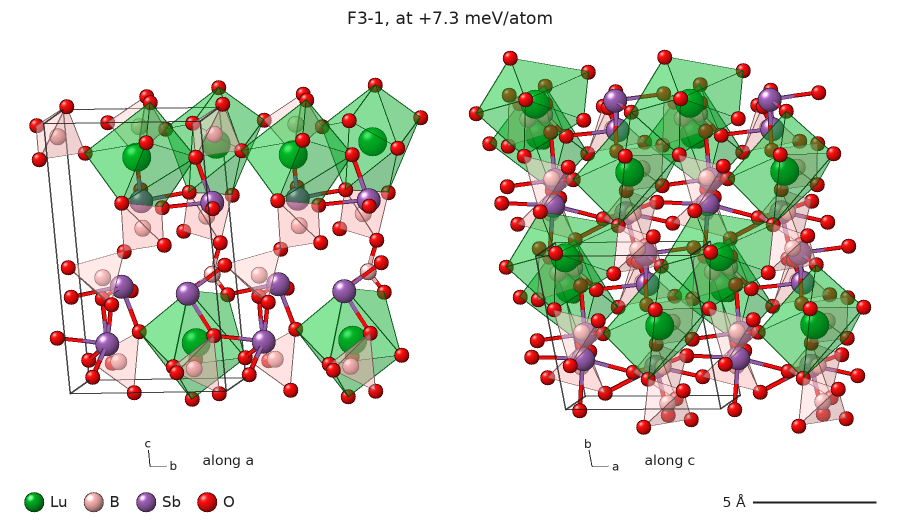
F3-1, at +7.3 meV/atom, seen along a (left) and along c (right), with its conventional cell outlined. Polyhedra are drawn round Lu and B where four to nine neighbours enclose it.

The special quasirandom structure of F3, relaxed:
P1; a 6.370, b 6.494, c 11.158, α 103.0, β 91.9, γ 99.3
Lu 0.970 0.318 0.368
Lu 0.764 0.885 0.625
Lu 0.503 0.874 0.335
B 0.220 0.392 0.934
B 0.965 0.310 0.109
B 0.785 0.451 0.618
B 0.019 0.835 0.375
B 0.781 0.001 0.933
B 0.478 0.751 0.030
B 0.232 0.870 0.547
B 0.511 0.386 0.420
Sb 0.745 0.374 0.847
Sb 0.022 0.843 0.100
Sb 0.248 0.352 0.648
Sb 0.275 0.920 0.861
Sb 0.537 0.385 0.165
O 0.000 0.947 0.933
O 0.867 0.460 0.211
O 0.973 0.362 0.565
O 0.469 0.527 0.336
O 0.054 0.345 0.828
O 0.026 0.151 0.179
O 0.846 0.643 0.712
O 0.164 0.871 0.293
O 0.666 0.517 0.519
O 0.078 0.717 0.461
O 0.143 0.414 0.058
O 0.793 0.213 0.017
O 0.360 0.226 0.900
O 0.334 0.922 0.051
O 0.439 0.872 0.536
O 0.847 0.931 0.398
O 0.699 0.031 0.815
O 0.532 0.696 0.147
O 0.138 0.021 0.626
O 0.613 0.214 0.346
O 0.305 0.298 0.462
O 0.669 0.270 0.664
O 0.670 0.839 0.984
O 0.361 0.587 0.932
Lu has 5 or 6 O at 2.14–2.53 Å (uncounted ones from 2.61); B has 3 or 4 O at 1.33–1.54 Å; Sb has 3 or 4 O at 1.92–2.39 Å (uncounted ones from 2.40).
Volume 11.07 Å³/atom. Energy +57.2 meV/atom.

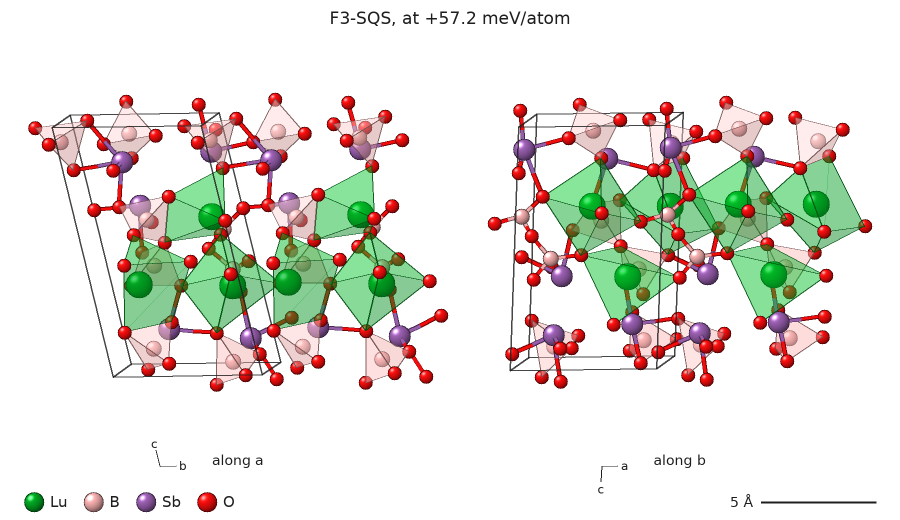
F3-SQS, at +57.2 meV/atom, seen along a (left) and along b (right), with its conventional cell outlined. Polyhedra are drawn round Lu and B where four to nine neighbours enclose it.

## Competing phases

74 phases of these elements were relaxed in the same potential. They are known or predicted structures, some with an element swapped. The lowest mixture of them with the composition Lu3B8Sb5O24, by shares of the atoms, with formation energies in eV per atom:
0.3125 of Sb2O3 (Fd-3m), -1.4518
0.6250 of LuB3O6 (Pnma), -3.0864
0.0625 of LuBO3 (C2/c), -3.4579
The mixture's formation energy is -2.5988 and that of the lowest state of Lu3B8Sb5O24 is -2.5266 eV per atom, so the crystal lies 72.2 meV/atom above the mixture at 0 K, without zero-point energy. At 0 K in this potential, Lu3B8Sb5O24 is unstable against decomposition into Sb2O3, LuB3O6 and LuBO3. A competing phase that the list lacks would raise that height.

Other phases, with the space group that each started in, its formation energy in eV per atom and its height in meV per atom above that mixture's plane, which isn't unique, as the mixture has fewer phases than elements:
Sb (R-3m) 0.000, 0
Lu3B5O12 (Pmna) -3.272, 0
LuBO3 (Cmcm) -3.456, +2
Sb2O3 (Pccn) -1.446, +6
Lu3Sb5O12 (I-43m) -2.466, +17
LuBO3 (R-3c) -3.433, +25
Sb2O3 (P21/c) -1.424, +28
B3SbO6 (C2) -2.367, +32
Lu2B4O9 (P-1) -3.177, +33
Sb2O3 (P212121) -1.416, +36
Lu4B6O15 (C2/c) -3.273, +36
LuB3O6 (Ibam) -3.046, +41
Sb (Pm-3m) 0.044, +44
Sb (Pmma) 0.044, +44
SbO2 (C2/c) -1.560, +53
SbO2 (Pna21) -1.555, +58
BSbO3 (P21/c) -2.023, +60
SbO2 (Pnna) -1.551, +62
LuSbO4 (P-1) -2.695, +63
B2O3 (Cmc21) -2.651, +64
LuSbO4 (P21/c) -2.694, +64
LuB3O6 (P21/c) -3.015, +72
B2O3 (P3121) -2.640, +75
Sb4O7 (P-1) -1.462, +78
Lu3SbO7 (C2221) -3.311, +103
Lu3SbO7 (Cmcm) -3.311, +103
Lu3SbO7 (P-1) -3.310, +104
LuSb3O9 (P21/m) -2.048, +156
Sb6O13 (P21/m) -1.456, +199
Sb6O13 (Imm2) -1.456, +199
LuSb3O9 (Cmcm) -1.997, +206
Lu2O3 (Ia-3) -3.970, +230
Sb2O5 (C2/c) -1.471, +257
Lu2O3 (C2/m) -3.929, +272
Lu2O3 (P-3m1) -3.890, +310
Sb3O8 (P2/c) -1.245, +515
LuO2 (C2/m) -3.303, +601
Lu2SbO2 (I4/mmm) -2.969, +748
Lu3SbO3 (C2/m) -3.140, +843
Lu9Sb5O5 (P4/n) -2.372, +1520
B6O (R-3m) -0.770, +2282
O2 (C2/m) 0.000, +2420
O2 (P41212) 0.003, +2423
B36O5 (P-1) -0.641, +2427
B84O11 (P1) -0.605, +2468
B8O (Cm) -0.577, +2499
B8O (P21/m) -0.577, +2499
B8O (Pm) -0.576, +2499
B6Sb (R-3m) -0.004, +2703
B (R-3m) 0.000, +3158
B (Pnnm) 0.027, +3185
LuB12 (Fm-3m) -0.248, +3196
B (R-3m) 0.051, +3209
B (P42/nnm) 0.135, +3293
LuB4 (P4/mbm) -0.579, +3321
LuB6 (Pm-3m) -0.309, +3379
Lu2B5 (P21/c) -0.607, +3612
Lu2B5 (C2/c) -0.585, +3634
LuB2 (P6/mmm) -0.760, +3636
Lu (P63/mmc) 0.000, +6872
Lu (R-3m) 0.016, +6889
Lu (Im-3m) 0.119, +6992

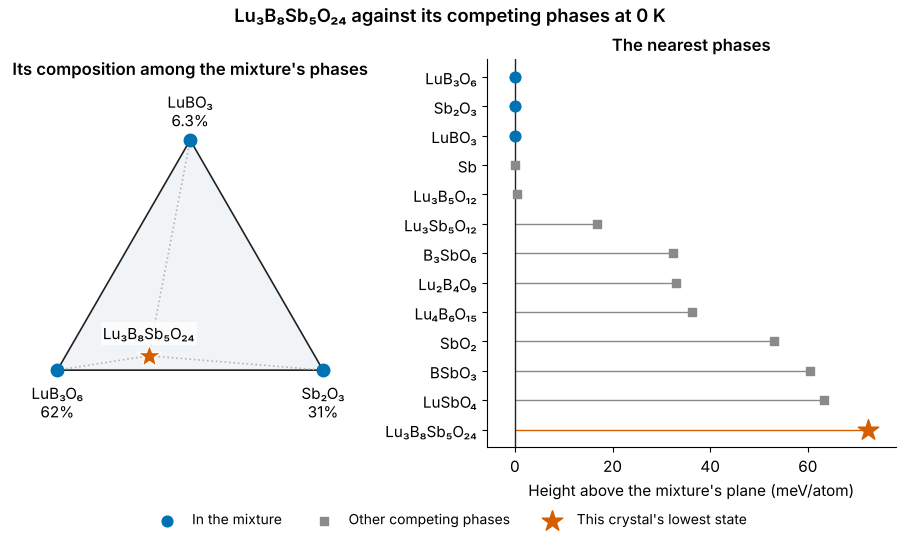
At 0 K the lowest state of Lu3B8Sb5O24 lies 72.2 meV/atom above the lowest mixture of the competing phases that were tried, which by shares of the atoms is 62% LuB3O6, 31% Sb2O3 and 6.3% LuBO3. On the right, the lowest form of each nearby phase is set against a plane through the mixture's energies. With fewer phases than elements that plane isn't unique, so the other phases' heights depend on its choice.

## The polymorphs against temperature

A polymorph is one ordered structure, or one framework with all its orderings, and states of nearly the same structure count as one. Its free energy is its static energy, with the free energy of its own orderings if it has any, plus harmonic vibrations, which for a framework are interpolated between those of up to three orderings. The symmetry copies of a framework's lowest ordering don't count as entropy in it, though some may remain where its symmetry wasn't found. Polymorphs don't mix: at each temperature the crystal takes the one of lowest free energy. The harmonic estimate flatters floppy frameworks, above all when hot, and knows nothing of melting. Orderings are worked out for only a few frameworks at most, so any other polymorph has no entropy of mixing, and its free energy is an upper bound.

The polymorphs in order of free energy at 300 K, with the space group (at a tolerance of its own, so it can differ from the other tables') and the volume in Å³/atom of the lowest state, and the energy in meV per atom above the products: static, and then the free energy at 100, 300, 600 and 900 K:
F1, P1, 10.95: +72.2; +69.2, +68.2, +66.1, +63.6 (orderings of one framework)
S11, P1, 11.93: +80.3; +74.6, +69.5, +59.1, +48.4 (soft modes, so its free energy is rough)
S26, P1, 11.88: +81.9; +75.9, +70.5, +59.6, +48.3 (soft modes, so its free energy is rough)
S44, P1, 11.94: +83.3; +77.4, +72.2, +61.5, +50.4 (soft modes, so its free energy is rough)
F2, P1, 10.48: +76.8; +73.6, +72.5, +70.3, +67.8 (orderings of one framework)
S46, P1, 11.95: +83.6; +77.7, +72.7, +62.5, +51.8 (soft modes, so its free energy is rough)
S56, P1, 11.77: +84.7; +78.3, +73.2, +62.5, +51.3 (soft modes, so its free energy is rough)
S75, P1, 11.77: +85.9; +79.1, +73.2, +61.4, +49.1 (soft modes, so its free energy is rough)
S58, P1, 11.85: +84.7; +78.6, +73.4, +62.7, +51.5 (soft modes, so its free energy is rough)
S60, P1, 11.73: +84.8; +78.9, +74.1, +64.0, +53.5 (soft modes, so its free energy is rough)
S57, P1, 11.98: +84.7; +79.0, +74.1, +64.0, +53.5 (soft modes, so its free energy is rough)
S76, P1, 11.99: +85.9; +80.0, +74.5, +63.5, +52.2 (soft modes, so its free energy is rough)
S90, P1, 11.70: +87.1; +80.5, +74.9, +63.5, +51.7 (soft modes, so its free energy is rough)
S107, P1, 11.90: +88.1; +81.3, +75.2, +62.9, +50.3 (soft modes, so its free energy is rough)
S91, P1, 12.28: +87.1; +81.2, +75.3, +63.6, +51.5 (soft modes, so its free energy is rough)
S102, P1, 11.88: +87.7; +81.0, +75.3, +63.7, +51.7 (soft modes, so its free energy is rough)
S10, P1, 11.05: +80.0; +76.3, +75.5, +73.3, +70.6
F3, P1, 10.88: +79.5; +76.2, +75.7, +74.0, +71.6 (orderings of one framework)
S114, P1, 11.86: +88.5; +82.1, +76.1, +64.1, +51.7 (soft modes, so its free energy is rough)
S25, P1, 11.12: +81.9; +77.9, +76.4, +73.0, +69.1
S22, P1, 11.19: +81.6; +78.2, +76.9, +73.9, +70.6
S29, P1, 11.20: +82.2; +78.2, +77.0, +74.3, +71.2
S159, P1, 12.00: +90.7; +83.6, +77.3, +64.7, +51.6 (soft modes, so its free energy is rough)
S15, P1, 10.46: +80.7; +78.0, +77.5, +76.2, +74.6
S19, P1, 10.77: +81.3; +78.3, +77.7, +76.2, +74.4
S168, P1, 11.93: +91.0; +84.0, +78.1, +66.1, +52.6 (soft modes, so its free energy is rough)
S21, P1, 10.65: +81.5; +78.8, +78.8, +78.2, +77.2
S521, P1, 11.69: +103.5; +98.4, +93.1, +82.7, +72.0 (vibrations borrowed from the most alike state; soft modes, so its free energy is rough)

Would Lu3B8Sb5O24 split into other compounds? At each temperature in K, its lowest polymorph, that polymorph's free energy in meV per atom above the products', so that it splits where this is positive, and the reaction:
0 (static): S1, +72.2; 2 Lu3B8Sb5O24 → 5 Sb2O3 + 5 LuB3O6 + LuBO3
100: F1, +69.2; 2 Lu3B8Sb5O24 → 5 Sb2O3 + 5 LuB3O6 + LuBO3
200: F1, +68.8; 2 Lu3B8Sb5O24 → 5 Sb2O3 + 5 LuB3O6 + LuBO3
300: F1, +68.2; 2 Lu3B8Sb5O24 → 5 Sb2O3 + 5 LuB3O6 + LuBO3
450: S11, +64.4; 2 Lu3B8Sb5O24 → 5 Sb2O3 + 5 LuB3O6 + LuBO3
600: S11, +59.1; 2 Lu3B8Sb5O24 → 5 Sb2O3 + 5 LuB3O6 + LuBO3
750: S11, +53.7; 2 Lu3B8Sb5O24 → 5 Sb2O3 + 5 LuB3O6 + LuBO3
900: S26, +48.3; 2 Lu3B8Sb5O24 → 5 Sb2O3 + 5 LuB3O6 + LuBO3

In this potential, at 100, 200, 300, 450, 600, 750 and 900 K Lu3B8Sb5O24 is unstable, and would split into LuB3O6, LuBO3 and Sb2O3. The products are the lowest mixture of the competing phases at each temperature, as ordered harmonic solids or ideal gases at 1 bar. There are no liquids, so a temperature at which a gas appears is rough. They form no solid solutions, which flatters a hot crystal. Nothing here says how fast it would split. Among the products at 0 K, LuBO3 came from a known structure with an element swapped.

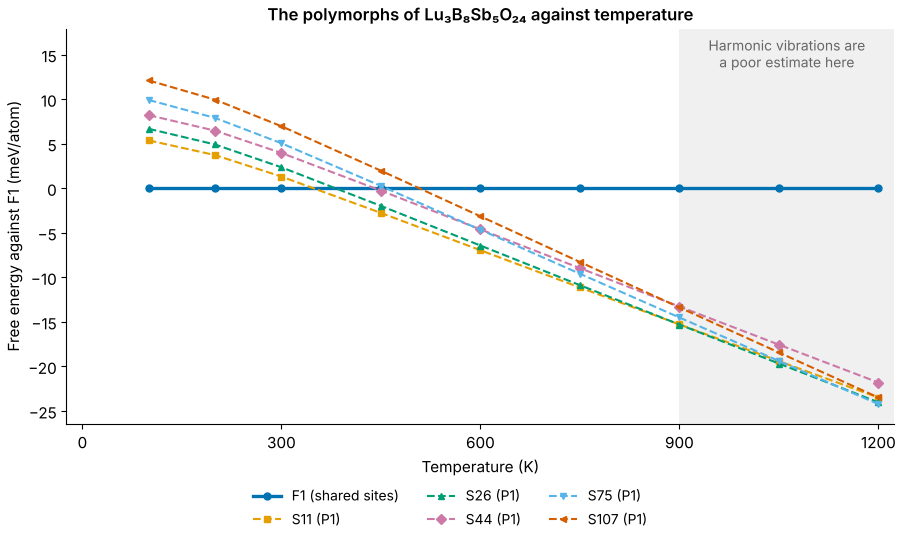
The free energies of the 6 polymorphs that come nearest to the lowest at some temperature up to 900 K, each with harmonic vibrations and any orderings of its own. The lowest is F1 from 100 to 300 K, S11 from 450 to 750 K and S26 at 900 K. The next is S11 at 300 K, 1.3 meV/atom higher, and S11 at 900 K, 0.0 meV/atom higher. Dashed lines are rough: S11, S26, S44, S75 and S107 owe much to soft modes, where the harmonic estimate is poor.

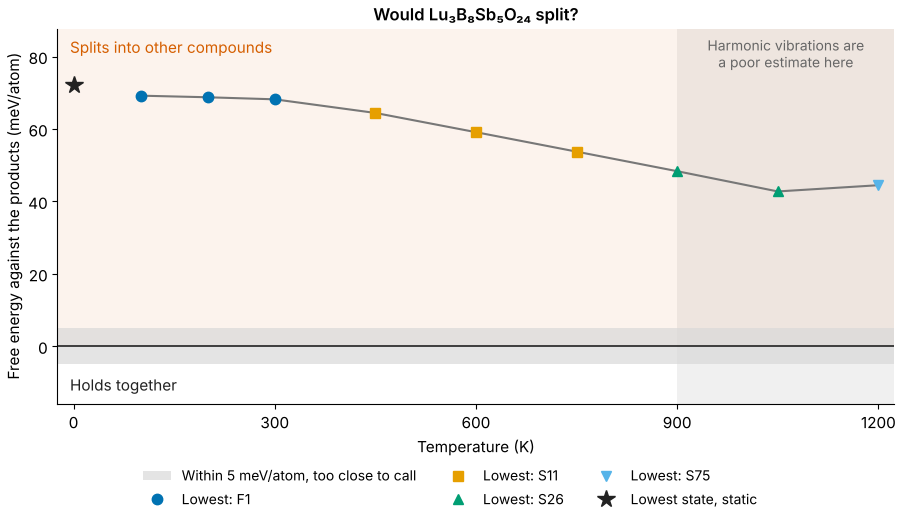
The free energy of the lowest polymorph against the lowest products at each temperature, in the learned potential with harmonic vibrations on both sides. It lies at +68.2 meV/atom at 300 K and +48.3 at 900 K. S11 and S26 owe much to soft modes, where the harmonic estimate is poor. The products are LuB3O6, LuBO3 and Sb2O3 at 300 K, and the same at 900 K. By 1200 K they are LuB3O6, LuBO3 and Sb4O6 gas. They form no solid solutions, and nothing is allowed to melt.
